# Infrared spectrum and reflectivity: LiSn2Pd2Cl9, polymorph S1

The nominal charges in LiSn2Pd2Cl9 are Li +1, Sn +2, Pd +2 and Cl -1.

## The lines

A vibration absorbs infrared light if it moves charge. Its dipole p is the sum over the atoms of the Born charge times the mass-weighted eigenvector over the root of the mass. The modes are from r²SCAN+rVV10 and the Born charges from r²SCAN, both in our DFT code. A line's strength, averaged over directions, is 974.88 |p|² in km/mol of cells, with p in e/√amu. For the strongest, at 350 cm⁻¹ (A), that is 974.88 × 0.33679 = 328.3 km/mol, and the cell holds one formula unit.

| cm⁻¹ | µm | Symmetry | Strength (km/mol per formula unit) | Share of all (%) | Share along x, y, z (%) | Kinetic energy and motion |
| --- | --- | --- | --- | --- | --- | --- |
| 33.4 | 299.2 | A | 0.354 | 0.0 | 17 6 78 | Cl 66%, Sn 31% |
| 44.1 | 226.8 | A | 3.37 | 0.2 | 13 78 9 | Cl 52%, Sn 43% |
| 56.1 | 178.1 | A | 0.421 | 0.0 | 17 82 1 | Cl 56%, Sn 24%, Pd 19% |
| 62.3 | 160.5 | A | 2.43 | 0.1 | 1 93 6 | Cl 68%, Sn 17%, Pd 15% |
| 68.3 | 146.3 | A | 3.57 | 0.2 | 3 74 23 | Cl 39%, Pd 38%, Sn 22% |
| 74.0 | 135.0 | A | 8.58 | 0.4 | 12 44 44 | Cl 67%, Pd 21% |
| 78.0 | 128.2 | A | 16.3 | 0.8 | 6 82 12 | Cl 57%, Pd 23%, Sn 19% |
| 81.5 | 122.7 | A | 22.2 | 1.1 | 0 91 9 | Cl 63%, Sn 18%, Pd 17% |
| 87.9 | 113.8 | A | 10.0 | 0.5 | 45 52 3 | Cl 82% |
| 89.4 | 111.8 | A | 4.84 | 0.2 | 5 91 4 | Cl 72%, Pd 24% |
| 99.2 | 100.8 | A | 11.8 | 0.6 | 18 18 64 | Cl 63%, Sn 25% |
| 101.1 | 98.9 | A | 19.5 | 1.0 | 8 69 24 | Cl 62%, Pd 22% |
| 105.8 | 94.5 | A | 5.65 | 0.3 | 32 27 41 | Cl 72%, Pd 16% |
| 108.4 | 92.3 | A | 79.3 | 3.9 | 12 87 0 | Cl 66%, Sn 17%, Pd 15% |
| 114.9 | 87.1 | A | 5.67 | 0.3 | 14 83 2 | Cl 52%, Pd 42% |
| 120.6 | 82.9 | A | 78.4 | 3.9 | 1 78 21 | Cl 76% |
| 122.5 | 81.7 | A | 10.6 | 0.5 | 4 7 89 | Cl 71%, Pd 20% |
| 132.5 | 75.4 | A | 5.16 | 0.3 | 20 0 80 | Cl 84% |
| 145.5 | 68.7 | A | 24.7 | 1.2 | 6 58 36 | Cl 80%, Sn 16% |
| 150.4 | 66.5 | A | 32.9 | 1.6 | 8 71 21 | Cl 85% |
| 168.5 | 59.3 | A | 15.9 | 0.8 | 2 64 34 | Cl 84% |
| 172.4 | 58.0 | A | 58.4 | 2.9 | 6 17 77 | Cl 81% |
| 189.5 | 52.8 | A | 17.2 | 0.8 | 3 78 19 | Cl 93%; stretches Sn–Cl |
| 193.1 | 51.8 | A | 86.8 | 4.3 | 24 0 76 | Cl 75%, Sn 20% |
| 197.9 | 50.5 | A | 153 | 7.5 | 2 97 1 | Li 62%, Cl 37% |
| 224.3 | 44.6 | A | 21.5 | 1.1 | 1 86 14 | Pd 51%, Cl 32%, Sn 16% |
| 234.8 | 42.6 | A | 31.5 | 1.5 | 48 5 47 | Pd 53%, Cl 38%; stretches Pd–Cl |
| 265.7 | 37.6 | A | 126 | 6.2 | 0 84 16 | Cl 82%; stretches Sn–Cl |
| 274.5 | 36.4 | A | 10.2 | 0.5 | 0 95 5 | Cl 98%; stretches Pd–Cl |
| 281.5 | 35.5 | A | 1.40 | 0.1 | 45 9 47 | Cl 100%; stretches Pd–Cl |
| 304.0 | 32.9 | A | 107 | 5.2 | 3 48 49 | Cl 69%, Sn 18%; stretches Sn–Cl |
| 307.1 | 32.6 | A | 289 | 14.2 | 0 24 76 | Li 69%, Cl 26% |
| 318.9 | 31.4 | A | 16.8 | 0.8 | 59 25 16 | Cl 63%, Pd 37%; stretches Pd–Cl |
| 320.3 | 31.2 | A | 52.0 | 2.6 | 0 92 8 | Cl 63%, Pd 36%; stretches Pd–Cl |
| 325.5 | 30.7 | A | 149 | 7.3 | 1 0 99 | Cl 69%, Sn 18%; stretches Sn–Cl |
| 338.5 | 29.5 | A | 81.8 | 4.0 | 41 15 44 | Cl 71%, Sn 24%; stretches Sn–Cl |
| 348.9 | 28.7 | A | 41.5 | 2.0 | 80 8 12 | Li 54%, Cl 35% |
| 349.7 | 28.6 | A | 328 | 16.1 | 89 2 9 | Cl 70%, Sn 23%; stretches Sn–Cl |
| 356.7 | 28.0 | A | 101 | 4.9 | 36 5 58 | Cl 58%, Li 21%, Sn 20%; stretches Sn–Cl |

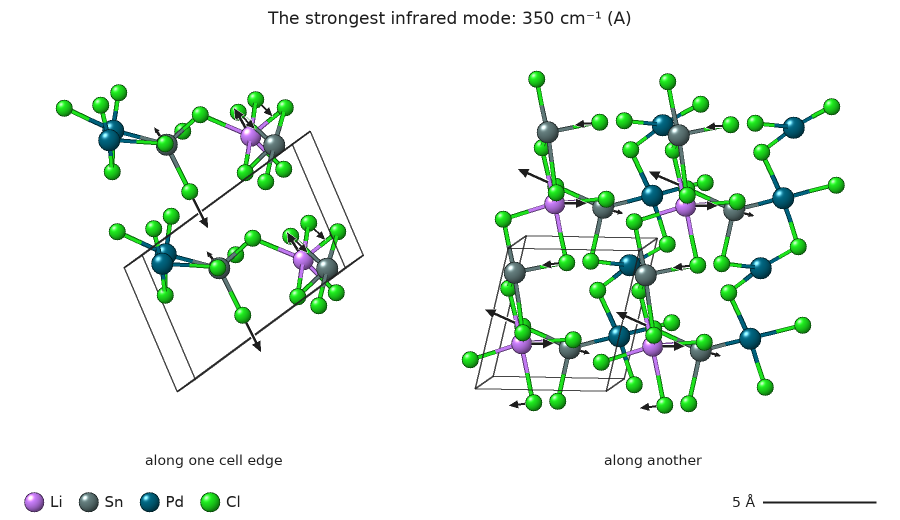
The strongest infrared mode of polymorph S1 of LiSn2Pd2Cl9, at 350 cm⁻¹ (A). Its kinetic energy and motion: Cl 70%, Sn 23%; stretches Sn–Cl. The arrows give the atoms' displacements, much enlarged and seen along two edges of the cell. Those under 15% of the largest are left out.

## The spectrum

A line's oscillator tensor is S(αβ) = 4π(e²/4πε₀) p(α) p(β)/V, with e²/4πε₀ = 14.400 eV Å and V = 367.96 Å³, times 521.47² to put it in cm⁻². With ε∞, from the permittivity's run, in the last row:

| cm⁻¹ | S xx | yy | zz | yz | xz | xy |
| --- | --- | --- | --- | --- | --- | --- |
| 33.4 | 8 | 3 | 38 | 10 | -18 | -5 |
| 44.1 | 61 | 361 | 40 | -121 | 50 | -149 |
| 56.1 | 10 | 48 | 1 | 5 | -2 | -22 |
| 62.3 | 2 | 312 | 20 | 78 | 6 | 26 |
| 68.3 | 13 | 364 | 114 | 203 | -38 | -68 |
| 74.0 | 142 | 521 | 514 | -517 | -270 | 272 |
| 78.0 | 143 | 1827 | 266 | 697 | 195 | 510 |
| 81.5 | 7 | 2781 | 263 | -856 | 42 | -136 |
| 87.9 | 616 | 720 | 36 | 161 | 149 | 666 |
| 89.4 | 33 | 606 | 25 | -124 | 29 | -142 |
| 99.2 | 295 | 296 | 1031 | -552 | 551 | -295 |
| 101.1 | 205 | 1834 | 635 | -1079 | -361 | 613 |
| 105.8 | 249 | 209 | 317 | -257 | -281 | 228 |
| 108.4 | 1342 | 9523 | 19 | 424 | 159 | 3575 |
| 114.9 | 111 | 648 | 19 | -110 | 46 | -268 |
| 120.6 | 73 | 8438 | 2239 | 4346 | 404 | 784 |
| 122.5 | 56 | 101 | 1300 | 363 | 269 | 75 |
| 132.5 | 141 | 1 | 566 | 26 | -283 | -13 |
| 145.5 | 200 | 1956 | 1233 | -1553 | -496 | 625 |
| 150.4 | 376 | 3189 | 950 | -1740 | -597 | 1095 |
| 168.5 | 42 | 1400 | 733 | -1013 | -176 | 244 |
| 172.4 | 520 | 1326 | 6165 | 2859 | -1790 | -830 |
| 189.5 | 65 | 1834 | 454 | -913 | -172 | 345 |
| 193.1 | 2821 | 14 | 9065 | 356 | -5057 | -199 |
| 197.9 | 443 | 20394 | 194 | -1987 | 293 | -3006 |
| 224.3 | 17 | 2533 | 403 | 1011 | 83 | 209 |
| 234.8 | 2090 | 207 | 2024 | 647 | -2057 | -657 |
| 265.7 | 2 | 14437 | 2836 | -6399 | 74 | -167 |
| 274.5 | 4 | 1326 | 70 | 304 | 17 | 73 |
| 281.5 | 86 | 17 | 90 | 39 | -88 | -38 |
| 304.0 | 404 | 7076 | 7142 | -7109 | -1699 | 1691 |
| 307.1 | 192 | 9358 | 30094 | 16782 | 2401 | 1339 |
| 318.9 | 1348 | 586 | 367 | -464 | 703 | -889 |
| 320.3 | 34 | 6527 | 571 | 1931 | 139 | 471 |
| 325.5 | 196 | 53 | 20179 | -1034 | -1987 | 102 |
| 338.5 | 4566 | 1669 | 4990 | 2886 | 4774 | 2761 |
| 348.9 | 4535 | 484 | 680 | -574 | -1756 | 1482 |
| 349.7 | 39894 | 1030 | 4113 | 2059 | -12810 | -6411 |
| 356.7 | 5034 | 715 | 8048 | -2398 | -6365 | 1897 |
| ε∞ | 3.464 | 4.127 | 3.717 | 0.031 | -0.346 | 0.242 |

Each line is a damped oscillator, which adds S/(ω₀² − ω² − iγω) to ε∞. A harmonic calculation gives no γ, so for drawing and tabulating the curves it is set to 3 cm⁻¹ plus 2% of ω₀, which is a setting and not a result. The peaks' heights rest on that, and their areas don't. With the complex index N = √ε, the reflectivity at normal incidence is |(N − 1)/(N + 1)|² and the absorption coefficient is 4πω Im N, with ω in cm⁻¹. Where a line is strong enough for its longitudinal frequency to lie well above it compared with the damping, the real part of the permittivity along its polarisation is negative over much of the range between the two, so light of that polarisation is strongly reflected there (a reststrahlen band), with a peak reflectivity that depends on the assumed damping. The permittivity has off-diagonal entries, which mix the polarisations, so these curves from its diagonal are approximate.

| cm⁻¹ | ε xx (real, imaginary) | ε yy (real, imaginary) | ε zz (real, imaginary) | Reflectivity along x, y, z (%) | Mean absorption (cm⁻¹) |
| --- | --- | --- | --- | --- | --- |
| 4 | 4.49, 0.00 | 8.61, 0.01 | 5.88, 0.00 | 12.9 24.2 17.3 | 0.0411 |
| 8 | 4.50, 0.00 | 8.63, 0.02 | 5.89, 0.01 | 12.9 24.2 17.3 | 0.167 |
| 12 | 4.50, 0.00 | 8.67, 0.03 | 5.90, 0.01 | 12.9 24.3 17.4 | 0.390 |
| 16 | 4.51, 0.01 | 8.73, 0.04 | 5.92, 0.01 | 13.0 24.4 17.4 | 0.732 |
| 20 | 4.53, 0.01 | 8.80, 0.05 | 5.95, 0.02 | 13.0 24.6 17.5 | 1.24 |
| 24 | 4.54, 0.01 | 8.91, 0.07 | 5.99, 0.03 | 13.1 24.8 17.6 | 2.05 |
| 28 | 4.57, 0.02 | 9.05, 0.09 | 6.05, 0.05 | 13.2 25.1 17.8 | 3.68 |
| 32 | 4.61, 0.06 | 9.24, 0.14 | 6.14, 0.23 | 13.3 25.5 18.1 | 11.2 |
| 36 | 4.59, 0.05 | 9.50, 0.22 | 5.90, 0.14 | 13.2 26.0 17.4 | 11.6 |
| 40 | 4.68, 0.09 | 10.02, 0.51 | 6.05, 0.10 | 13.5 27.1 17.8 | 20.2 |
| 44 | 4.58, 0.38 | 9.48, 2.26 | 6.05, 0.28 | 13.3 26.8 17.8 | 94.0 |
| 48 | 4.47, 0.10 | 8.86, 0.61 | 6.03, 0.10 | 12.8 24.8 17.8 | 29.2 |
| 52 | 4.57, 0.06 | 9.59, 0.41 | 6.17, 0.08 | 13.2 26.2 18.1 | 21.0 |
| 56 | 4.63, 0.09 | 10.19, 0.66 | 6.31, 0.10 | 13.4 27.4 18.5 | 33.6 |
| 60 | 4.69, 0.07 | 10.94, 1.04 | 6.49, 0.16 | 13.6 28.8 19.0 | 51.1 |
| 64 | 4.79, 0.09 | 10.69, 1.47 | 6.67, 0.28 | 13.9 28.5 19.6 | 79.7 |
| 68 | 4.93, 0.16 | 11.60, 2.20 | 6.91, 0.69 | 14.4 30.4 20.3 | 139 |
| 72 | 5.11, 0.37 | 12.72, 2.56 | 7.18, 1.16 | 15.0 32.2 21.2 | 198 |
| 76 | 4.88, 0.58 | 13.66, 5.42 | 6.03, 1.52 | 14.4 35.2 18.7 | 368 |
| 80 | 4.76, 0.47 | 10.30, 8.85 | 5.80, 1.23 | 13.9 35.7 17.7 | 550 |
| 84 | 5.20, 0.57 | 5.38, 5.24 | 5.66, 0.67 | 15.4 25.3 16.8 | 457 |
| 88 | 4.64, 1.66 | 7.35, 4.48 | 6.18, 0.51 | 15.1 25.9 18.3 | 470 |
| 92 | 4.27, 0.60 | 7.61, 2.50 | 6.69, 0.54 | 12.3 23.4 19.7 | 268 |
| 96 | 4.86, 0.59 | 10.46, 2.48 | 7.51, 1.23 | 14.3 28.7 22.1 | 296 |
| 100 | 4.81, 1.25 | 12.38, 5.76 | 6.18, 3.22 | 14.9 34.0 21.7 | 716 |
| 104 | 4.93, 1.31 | 12.84, 7.06 | 5.17, 1.59 | 15.3 35.7 16.4 | 693 |
| 108 | 3.98, 2.79 | 8.90, 18.35 | 5.46, 0.97 | 16.4 47.3 16.5 | 1478 |
| 112 | 2.80, 1.04 | 0.76, 7.75 | 6.32, 0.77 | 7.9 36.0 18.8 | 1094 |
| 116 | 3.23, 0.53 | 5.20, 6.30 | 7.39, 1.43 | 8.4 27.9 21.9 | 790 |
| 120 | 3.53, 0.37 | 4.17, 13.71 | 7.14, 4.57 | 9.5 43.2 25.8 | 1594 |
| 124 | 3.62, 0.25 | -3.58, 5.89 | 3.22, 3.01 | 9.7 50.8 16.1 | 1624 |
| 128 | 3.83, 0.18 | -0.48, 2.15 | 4.19, 1.16 | 10.5 26.6 12.8 | 796 |
| 132 | 3.93, 0.28 | 1.61, 1.26 | 4.80, 1.26 | 10.9 5.9 14.9 | 455 |
| 136 | 3.93, 0.18 | 3.11, 1.04 | 4.92, 0.76 | 10.9 9.0 14.7 | 290 |
| 140 | 4.10, 0.16 | 4.49, 1.30 | 5.65, 0.74 | 11.5 14.0 16.9 | 293 |
| 144 | 4.24, 0.32 | 5.54, 2.88 | 6.13, 1.60 | 12.1 19.7 19.0 | 599 |
| 148 | 4.15, 0.45 | 4.40, 3.90 | 5.28, 1.75 | 11.8 20.5 17.0 | 835 |
| 152 | 3.87, 0.42 | 1.98, 3.48 | 4.84, 1.35 | 10.8 18.3 15.1 | 904 |
| 156 | 3.98, 0.18 | 2.77, 1.36 | 5.41, 0.72 | 11.1 8.8 16.2 | 390 |
| 160 | 4.14, 0.13 | 3.94, 0.93 | 6.18, 0.73 | 11.6 11.6 18.4 | 277 |
| 164 | 4.29, 0.16 | 4.97, 1.12 | 7.10, 1.19 | 12.2 15.2 21.0 | 351 |
| 168 | 4.45, 0.29 | 5.33, 2.18 | 7.95, 2.86 | 12.8 17.9 24.5 | 726 |
| 172 | 4.36, 0.58 | 4.67, 2.28 | 5.83, 6.06 | 12.6 16.5 27.6 | 1287 |
| 176 | 4.20, 0.34 | 4.78, 1.35 | 2.87, 2.93 | 11.9 15.0 15.5 | 865 |
| 180 | 4.43, 0.26 | 5.89, 1.13 | 4.19, 1.45 | 12.7 17.9 13.4 | 485 |
| 184 | 4.71, 0.37 | 7.18, 1.55 | 5.51, 1.46 | 13.7 21.5 17.2 | 523 |
| 188 | 5.08, 0.80 | 8.52, 3.05 | 6.85, 2.77 | 15.2 25.8 22.2 | 953 |
| 192 | 4.75, 2.10 | 9.40, 4.99 | 5.65, 6.73 | 16.3 29.6 29.1 | 2021 |
| 196 | 3.13, 1.54 | 9.32, 12.05 | 0.57, 4.33 | 10.5 39.7 26.1 | 2890 |
| 200 | 3.11, 0.70 | -3.08, 11.00 | 1.34, 1.64 | 8.3 50.5 8.5 | 2945 |
| 204 | 3.41, 0.32 | -2.50, 3.83 | 2.31, 0.82 | 8.9 46.5 5.6 | 1907 |
| 208 | 3.64, 0.19 | -0.43, 1.80 | 2.96, 0.52 | 9.8 25.7 7.4 | 1105 |
| 212 | 3.81, 0.15 | 0.95, 1.12 | 3.44, 0.39 | 10.4 5.8 9.1 | 581 |
| 216 | 3.96, 0.14 | 1.96, 0.93 | 3.82, 0.35 | 11.0 4.9 10.6 | 404 |
| 220 | 4.10, 0.15 | 2.77, 1.16 | 4.17, 0.40 | 11.5 8.2 11.9 | 439 |
| 224 | 4.24, 0.20 | 2.61, 1.92 | 4.37, 0.56 | 12.0 10.7 12.7 | 698 |
| 228 | 4.43, 0.34 | 2.18, 1.13 | 4.56, 0.58 | 12.7 6.3 13.3 | 561 |
| 232 | 4.54, 0.82 | 2.72, 0.69 | 4.82, 0.96 | 13.5 6.7 14.5 | 597 |
| 236 | 3.71, 1.10 | 3.13, 0.57 | 4.17, 1.22 | 11.1 8.1 12.8 | 730 |
| 240 | 3.54, 0.46 | 3.55, 0.47 | 4.15, 0.59 | 9.6 9.6 11.9 | 393 |
| 244 | 3.73, 0.22 | 3.99, 0.47 | 4.48, 0.38 | 10.1 11.3 12.9 | 270 |
| 248 | 3.88, 0.14 | 4.47, 0.55 | 4.79, 0.32 | 10.7 13.0 14.0 | 250 |
| 252 | 3.99, 0.11 | 5.05, 0.75 | 5.09, 0.34 | 11.1 15.1 14.9 | 284 |
| 256 | 4.09, 0.10 | 5.80, 1.22 | 5.41, 0.43 | 11.4 17.7 16.0 | 394 |
| 260 | 4.17, 0.09 | 6.74, 2.50 | 5.77, 0.69 | 11.7 21.6 17.2 | 696 |
| 264 | 4.25, 0.09 | 6.08, 5.89 | 5.83, 1.37 | 12.0 27.4 18.0 | 1543 |
| 268 | 4.33, 0.09 | 1.27, 5.31 | 5.09, 1.28 | 12.3 27.5 15.8 | 1965 |
| 272 | 4.41, 0.10 | 1.24, 2.59 | 5.33, 0.76 | 12.6 14.9 15.9 | 1242 |
| 276 | 4.49, 0.11 | 1.74, 1.63 | 5.78, 0.63 | 12.9 8.2 17.2 | 841 |
| 280 | 4.57, 0.14 | 2.38, 0.99 | 6.26, 0.66 | 13.2 6.4 18.6 | 562 |
| 284 | 4.64, 0.15 | 3.04, 0.76 | 6.80, 0.77 | 13.4 8.1 20.0 | 474 |
| 288 | 4.75, 0.15 | 3.66, 0.74 | 7.49, 1.00 | 13.8 10.4 21.9 | 494 |
| 292 | 4.88, 0.17 | 4.31, 0.90 | 8.40, 1.46 | 14.2 12.8 24.2 | 620 |
| 296 | 5.02, 0.21 | 5.07, 1.38 | 9.67, 2.46 | 14.7 15.8 27.3 | 923 |
| 300 | 5.18, 0.30 | 5.83, 2.70 | 11.20, 4.94 | 15.2 20.0 31.8 | 1676 |
| 304 | 5.28, 0.44 | 4.83, 5.17 | 10.29, 10.38 | 15.6 24.7 37.7 | 3343 |
| 308 | 5.38, 0.46 | 1.67, 5.07 | 2.37, 12.36 | 15.9 25.8 42.6 | 4793 |
| 312 | 5.62, 0.51 | 1.16, 2.88 | -0.22, 6.54 | 16.7 16.8 35.9 | 3830 |
| 316 | 5.89, 0.75 | 1.97, 2.47 | 1.72, 4.22 | 17.6 13.0 22.1 | 2798 |
| 320 | 5.92, 0.96 | 1.45, 3.03 | 3.46, 4.70 | 17.8 16.8 22.6 | 3032 |
| 324 | 6.20, 0.93 | 0.67, 1.91 | 2.89, 7.26 | 18.6 13.2 31.1 | 3497 |
| 328 | 6.75, 1.09 | 1.12, 1.05 | -0.85, 6.15 | 20.1 4.8 37.5 | 3494 |
| 332 | 7.52, 1.59 | 1.64, 0.77 | -0.53, 3.46 | 22.3 3.4 29.7 | 2785 |
| 336 | 8.29, 2.75 | 1.98, 0.83 | 0.51, 2.94 | 25.0 4.6 20.2 | 2637 |
| 340 | 8.53, 4.14 | 1.94, 0.84 | 0.47, 2.76 | 27.2 4.5 19.5 | 2942 |
| 344 | 9.45, 6.51 | 2.08, 0.66 | 0.98, 2.21 | 31.7 4.3 13.4 | 2996 |
| 348 | 7.01, 12.23 | 2.20, 0.72 | 1.44, 2.59 | 39.8 4.9 14.4 | 4366 |
| 352 | -1.37, 11.20 | 2.10, 0.64 | 1.12, 2.83 | 46.8 4.3 16.7 | 5479 |
| 356 | -2.95, 6.27 | 2.15, 0.51 | 0.53, 3.09 | 47.5 4.1 20.9 | 5272 |
| 360 | -2.50, 3.43 | 2.19, 0.34 | -0.37, 2.12 | 47.5 4.0 25.1 | 4636 |
| 364 | -1.44, 1.87 | 2.33, 0.22 | -0.06, 1.11 | 42.4 4.4 18.5 | 3375 |
| 368 | -0.54, 1.15 | 2.46, 0.15 | 0.42, 0.67 | 30.6 4.9 7.0 | 2206 |
| 372 | 0.11, 0.77 | 2.57, 0.12 | 0.80, 0.46 | 14.4 5.4 1.8 | 1347 |
| 376 | 0.58, 0.56 | 2.66, 0.10 | 1.09, 0.34 | 4.0 5.8 0.7 | 826 |
| 380 | 0.95, 0.42 | 2.74, 0.08 | 1.33, 0.27 | 1.1 6.1 0.8 | 559 |
| 384 | 1.23, 0.33 | 2.81, 0.07 | 1.52, 0.22 | 0.8 6.4 1.3 | 412 |
| 388 | 1.46, 0.26 | 2.87, 0.06 | 1.68, 0.18 | 1.2 6.7 1.8 | 321 |
| 392 | 1.65, 0.22 | 2.93, 0.06 | 1.81, 0.15 | 1.7 6.9 2.3 | 260 |
| 396 | 1.80, 0.18 | 2.98, 0.05 | 1.93, 0.13 | 2.2 7.1 2.7 | 216 |
| 400 | 1.93, 0.15 | 3.02, 0.05 | 2.04, 0.12 | 2.7 7.3 3.1 | 184 |
| 404 | 2.05, 0.13 | 3.07, 0.04 | 2.13, 0.10 | 3.2 7.5 3.5 | 159 |
| 408 | 2.15, 0.12 | 3.10, 0.04 | 2.21, 0.09 | 3.6 7.6 3.9 | 139 |
| 412 | 2.23, 0.10 | 3.14, 0.04 | 2.28, 0.08 | 3.9 7.8 4.2 | 124 |
| 416 | 2.31, 0.09 | 3.17, 0.03 | 2.35, 0.08 | 4.3 7.9 4.4 | 111 |
| 420 | 2.37, 0.08 | 3.21, 0.03 | 2.41, 0.07 | 4.5 8.0 4.7 | 99.8 |
| 424 | 2.44, 0.07 | 3.24, 0.03 | 2.47, 0.06 | 4.8 8.1 4.9 | 90.7 |
| 428 | 2.49, 0.06 | 3.26, 0.03 | 2.52, 0.06 | 5.0 8.3 5.2 | 82.9 |
| 432 | 2.54, 0.06 | 3.29, 0.03 | 2.57, 0.05 | 5.2 8.4 5.4 | 76.2 |
| 436 | 2.58, 0.05 | 3.31, 0.02 | 2.61, 0.05 | 5.4 8.5 5.6 | 70.4 |

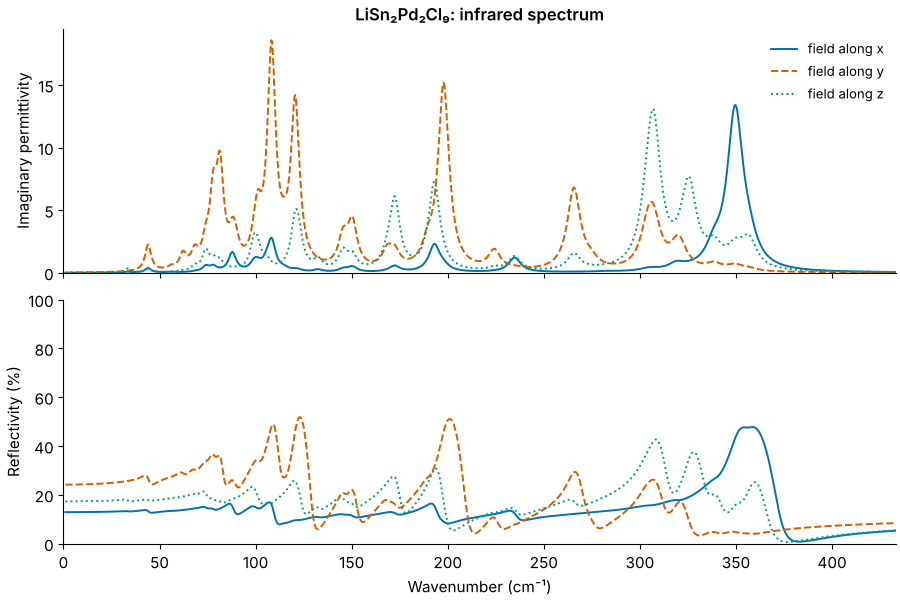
The imaginary permittivity (top) and the reflectivity at normal incidence (bottom) of polymorph S1 of LiSn2Pd2Cl9, for light polarised along each Cartesian axis. Each line has an assumed width of 3 cm⁻¹ plus 2% of its frequency.

Without damping, the widest bands of negative permittivity are 357–372 cm⁻¹ along x; 198–210 cm⁻¹ along y; 357–367 cm⁻¹ along z.

## Error bars

The whole strength is 2033 ± 6 km/mol per formula unit. Worked out again, it changes by 5.5 with the Born charges raised by the program's estimate of their error. With the field's response in HSE06 instead it is 2060 km/mol per formula unit, which the error bar leaves out.

The error bars are numerical, and rounded up. They leave out the functional's own error, which is usually the larger, and all effects of temperature.

## Limits

Widths are assumed. Overtones, combinations, free carriers and the shifts that a powder's grains cause are left out.
